# The vibrations of LuGa2W3

LuGa2W3 is treated as an alloy, with no charges. These are the harmonic vibrations of its low states, in a learned interatomic potential.

## S1, at 0.0 meV/atom

Harmonic phonons, in a supercell of 120 atoms: the mean frequency is 4.61 THz and the highest 8.27 THz.
At Γ, in THz: 0.00 0.00 0.00 1.67 1.78 1.80 2.02 2.06 2.44 2.55 2.75 2.81 2.87 2.88 2.91 3.09 3.35 3.52 3.57 3.73 3.74 3.79 3.81 3.88 3.91 3.98 4.04 4.06 4.07 4.15 4.19 4.19 4.30 4.42 4.50 4.52 4.57 4.57 4.62 4.71 4.75 4.85 4.95 4.98 5.15 5.28 5.31 5.35 5.37 5.38 5.40 5.58 5.60 5.61 5.61 5.71 5.87 5.93 5.95 6.05 6.09 6.13 6.13 6.63 6.66 6.67 6.95 7.00 8.17 8.19 8.21 8.22
At the few wave vectors tested for instability, no mode lies below 0.3i THz.
The zero-point energy is 28.6 meV/atom. The vibrational free energy is -27.1 meV/atom at 300 K and -342.1 at 900 K, with entropies of 4.20 and 7.43 k per atom.

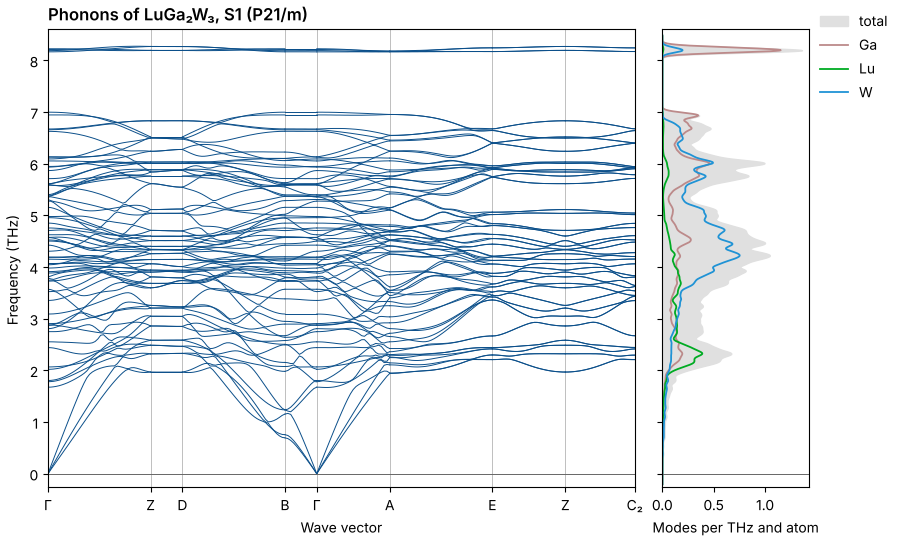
The phonon dispersion of S1, the lowest state, and its density of states by element, from finite displacements in a supercell of 768 atoms in the learned potential, with no splitting of longitudinal and transverse optical modes at Γ. No branch is imaginary. The top tenth of the frequency range, which ends near 8.3 THz, is 85% Ga by kinetic energy, and the lowest 15% of the modes are 47% Lu, 29% Ga and 24% W.

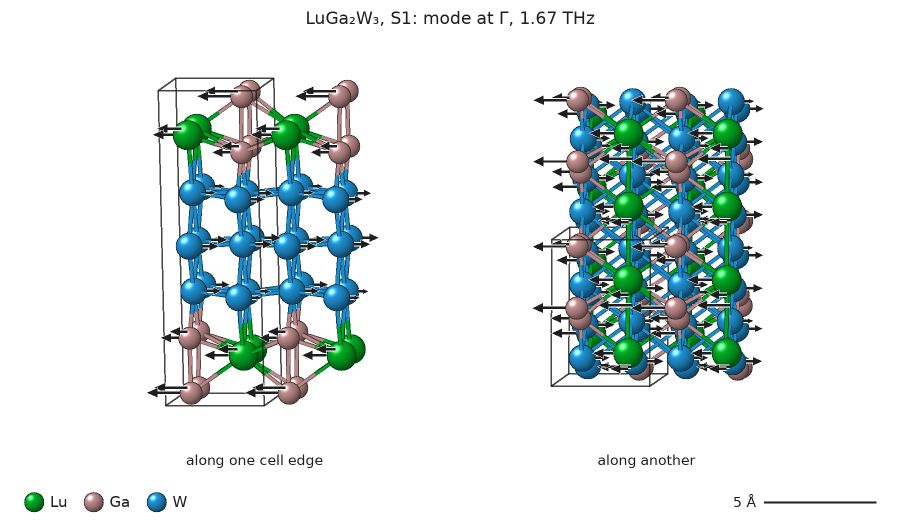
The lowest optical mode at Γ, in S1: 1.67 THz (56 cm⁻¹). By kinetic energy it is 36% W, 34% Ga and 30% Lu. The arrows give the atoms' displacements, much enlarged and seen along two edges of the cell. Those under 15% of the largest are left out.

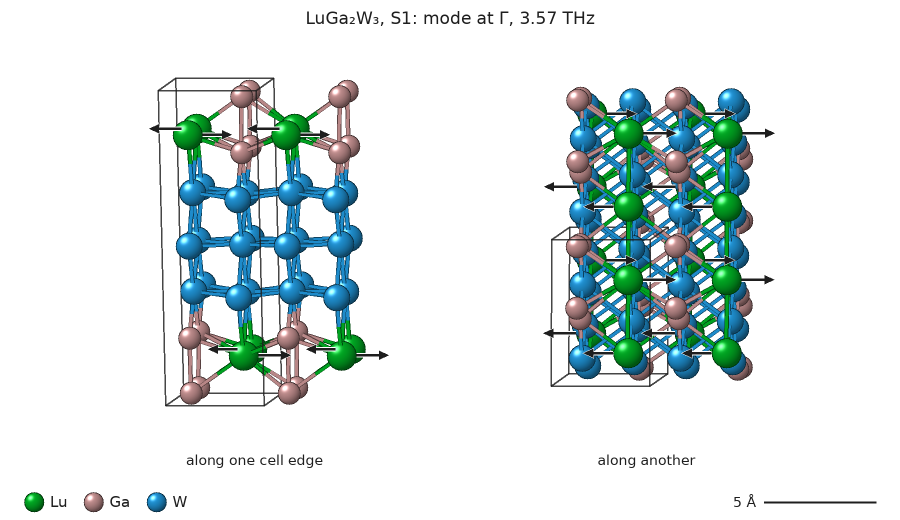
The mode at Γ in which Lu carries most of the motion, in S1: 3.57 THz (119 cm⁻¹). By kinetic energy it is 99% Lu. The arrows give the atoms' displacements, much enlarged and seen along two edges of the cell. Those under 15% of the largest are left out.

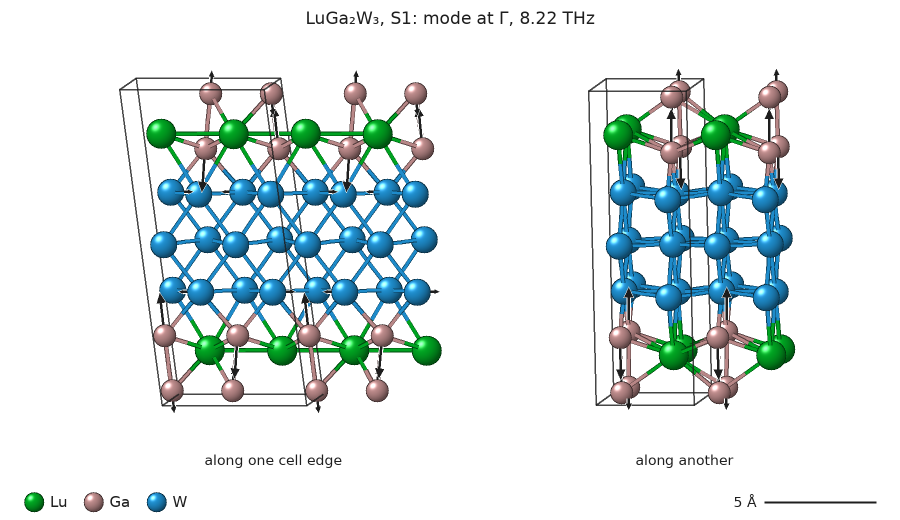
The highest mode at Γ, in S1: 8.22 THz (274 cm⁻¹). By kinetic energy it is 83% Ga and 15% W. The arrows give the atoms' displacements, much enlarged and seen along two edges of the cell. Those under 15% of the largest are left out.

## S2, at +1.7 meV/atom

Harmonic phonons, in a supercell of 120 atoms: the mean frequency is 4.62 THz and the highest 8.31 THz.
At Γ, in THz: 0.00 0.00 0.00 1.66 1.78 1.82 2.01 2.07 2.41 2.55 2.74 2.81 2.86 2.87 2.90 3.08 3.40 3.56 3.59 3.72 3.73 3.75 3.81 3.81 3.99 3.99 4.00 4.05 4.14 4.16 4.25 4.32 4.32 4.34 4.42 4.46 4.57 4.60 4.61 4.81 4.86 4.92 5.02 5.02 5.06 5.16 5.24 5.27 5.30 5.32 5.37 5.49 5.55 5.62 5.65 5.91 5.92 5.99 6.01 6.07 6.15 6.18 6.33 6.64 6.69 6.73 6.97 7.02 8.20 8.21 8.23 8.25
At the few wave vectors tested for instability, no mode lies below 0.3i THz.
The zero-point energy is 28.7 meV/atom. The vibrational free energy is -26.9 meV/atom at 300 K and -341.6 at 900 K, with entropies of 4.19 and 7.42 k per atom.

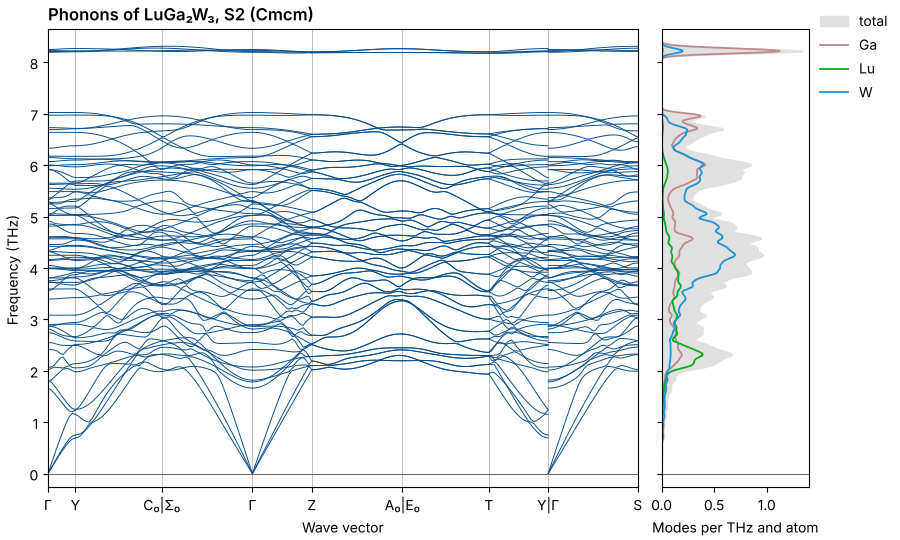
The phonon dispersion of S2, at +1.7 meV/atom, and its density of states by element, from finite displacements in a supercell of 768 atoms in the learned potential, with no splitting of longitudinal and transverse optical modes at Γ. No branch is imaginary. The top tenth of the frequency range, which ends near 8.3 THz, is 84% Ga by kinetic energy, and the lowest 15% of the modes are 47% Lu, 29% Ga and 24% W.

## S3, at +3.5 meV/atom

Harmonic phonons, in a supercell of 96 atoms: the mean frequency is 4.58 THz and the highest 8.36 THz.
At the few wave vectors tested for instability, no mode lies below 0.3i THz.
The zero-point energy is 28.4 meV/atom. The vibrational free energy is -27.9 meV/atom at 300 K and -344.5 at 900 K, with entropies of 4.23 and 7.46 k per atom.

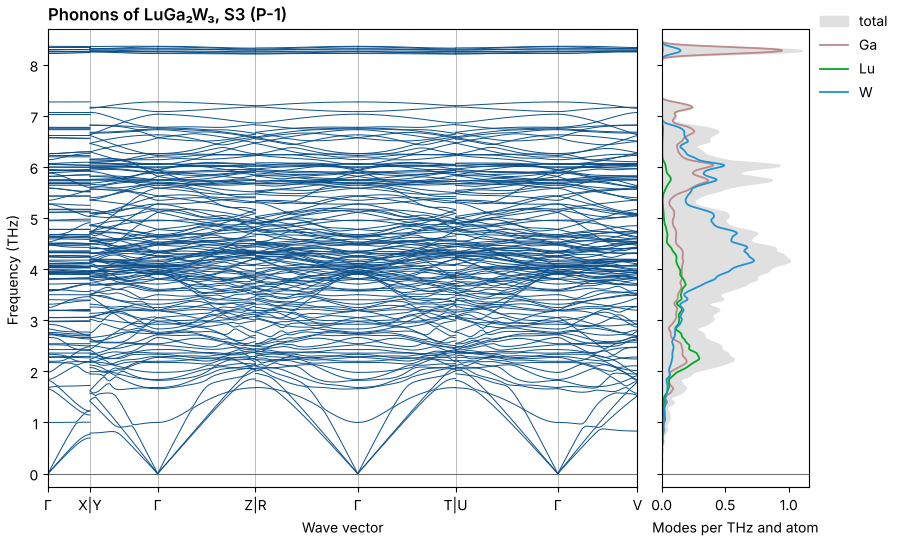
The phonon dispersion of S3, at +3.5 meV/atom, and its density of states by element, from finite displacements in a supercell of 768 atoms in the learned potential, with no splitting of longitudinal and transverse optical modes at Γ. No branch is imaginary. The top tenth of the frequency range, which ends near 8.4 THz, is 86% Ga by kinetic energy, and the lowest 15% of the modes are 44% Lu, 34% Ga and 22% W.
